# Photoelasticity: MgCu2Se3O8, polymorph S2

The nominal charges in MgCu2Se3O8 are Mg +2, Cu +1, Se +4 and O -2.

The modes are from r²SCAN+rVV10, and the response to a field from r²SCAN, in our DFT code.

A strain changes the refractive indices. The photoelastic tensor p is the slope of the inverse of ε∞ against the strain.

The relaxed cell was strained in each of the six ways, in both senses, with the atoms held at their fractional places. The stress in GPa, positive in tension, and the forces in eV/Å are from r²SCAN+rVV10 on a mesh of 4×3×3 k-points. ε∞ is from r²SCAN on a mesh of 3×2×2. Shears are engineering strains, and tensors are listed as xx, yy, zz, yz, xz and xy. Our DFT code returned:

```
strain xx +1%
stress 1.7243 0.8726 0.6271 0.1112 0.0728 0.0281
ε∞ 3.697163 3.996935 4.156646 0.023425 -0.073425 -0.033831
O1 -0.23479 0.10651 0.06803
O2 0.35523 -0.04262 0.03860
O3 -0.35523 0.04262 -0.03860
O4 0.23479 -0.10651 -0.06803
O5 -0.15185 0.10187 0.11224
O6 0.03028 0.00585 0.03195
O7 -0.08787 -0.11639 -0.04413
O8 0.12450 -0.06682 0.05087
O9 -0.12450 0.06682 -0.05087
O10 0.08787 0.11639 0.04413
O11 -0.03028 -0.00585 -0.03195
O12 0.15185 -0.10187 -0.11224
O13 -0.04440 0.01416 0.00312
O14 0.05303 -0.02419 -0.02439
O15 -0.08135 0.02096 -0.02090
O16 0.03405 0.00394 0.00763
O17 0.00944 0.00378 -0.04673
O18 -0.16716 0.01948 -0.10439
O19 -0.07744 -0.06609 0.03122
O20 -0.05187 0.02462 0.03107
O21 0.08135 -0.02096 0.02090
O22 -0.03405 -0.00394 -0.00763
O23 0.04440 -0.01416 -0.00312
O24 -0.05303 0.02419 0.02439
O25 -0.13079 0.03045 -0.01437
O26 0.13789 0.03351 -0.01322
O27 -0.13789 -0.03351 0.01322
O28 0.13079 -0.03045 0.01437
O29 0.16716 -0.01948 0.10439
O30 -0.00944 -0.00378 0.04673
O31 0.05187 -0.02462 -0.03107
O32 0.07744 0.06609 -0.03122
Mg1 0.00000 0.00000 0.00000
Mg2 0.00000 0.00000 0.00000
Mg3 0.00000 0.00000 0.00000
Mg4 0.00000 0.00000 0.00000
Cu1 -0.05329 -0.02537 -0.03381
Cu2 0.05329 0.02537 0.03381
Cu3 0.01278 0.01489 0.01489
Cu4 -0.02078 0.00490 -0.00643
Cu5 -0.01278 -0.01489 -0.01489
Cu6 0.02078 -0.00490 0.00643
Cu7 0.01925 0.01495 0.01397
Cu8 -0.01925 -0.01495 -0.01397
Se1 0.25634 -0.07141 0.01353
Se2 -0.31400 0.10846 0.10500
Se3 0.24264 0.04439 -0.02290
Se4 -0.26981 -0.09070 -0.06831
Se5 -0.24264 -0.04439 0.02290
Se6 0.31400 -0.10846 -0.10500
Se7 -0.25634 0.07141 -0.01353
Se8 0.26981 0.09070 0.06831
Se9 0.04081 0.19641 0.14442
Se10 0.36239 0.07915 0.04413
Se11 -0.36239 -0.07915 -0.04413
Se12 -0.04081 -0.19641 -0.14442

strain xx -1%
stress -1.8441 -0.9244 -0.6748 -0.1151 -0.0797 -0.0155
ε∞ 3.702097 4.008233 4.169430 0.021519 -0.071601 -0.029272
O1 0.24661 -0.12148 -0.07502
O2 -0.40107 0.04020 -0.04341
O3 0.40107 -0.04020 0.04341
O4 -0.24661 0.12148 0.07502
O5 0.15467 -0.11088 -0.12000
O6 -0.02762 -0.00344 -0.03852
O7 0.08931 0.12357 0.04567
O8 -0.13104 0.07856 -0.05364
O9 0.13104 -0.07856 0.05364
O10 -0.08931 -0.12357 -0.04567
O11 0.02762 0.00344 0.03852
O12 -0.15467 0.11088 0.12000
O13 0.04375 -0.00933 -0.00497
O14 -0.05426 0.02971 0.03014
O15 0.08131 -0.02920 0.02507
O16 -0.03312 -0.00937 -0.01184
O17 -0.01104 -0.00590 0.05294
O18 0.18223 -0.01715 0.11863
O19 0.07701 0.07298 -0.03121
O20 0.05476 -0.03600 -0.03561
O21 -0.08131 0.02920 -0.02507
O22 0.03312 0.00937 0.01184
O23 -0.04375 0.00933 0.00497
O24 0.05426 -0.02971 -0.03014
O25 0.13202 -0.03154 0.01328
O26 -0.13881 -0.03374 0.01268
O27 0.13881 0.03374 -0.01268
O28 -0.13202 0.03154 -0.01328
O29 -0.18223 0.01715 -0.11863
O30 0.01104 0.00590 -0.05294
O31 -0.05476 0.03600 0.03561
O32 -0.07701 -0.07298 0.03121
Mg1 0.00000 0.00000 0.00000
Mg2 0.00000 0.00000 0.00000
Mg3 0.00000 0.00000 0.00000
Mg4 0.00000 0.00000 0.00000
Cu1 0.05595 0.02406 0.03401
Cu2 -0.05595 -0.02406 -0.03401
Cu3 -0.01318 -0.01672 -0.01549
Cu4 0.01761 -0.00493 0.00588
Cu5 0.01318 0.01672 0.01549
Cu6 -0.01761 0.00493 -0.00588
Cu7 -0.02319 -0.01318 -0.01133
Cu8 0.02319 0.01318 0.01133
Se1 -0.26702 0.07455 -0.02091
Se2 0.32562 -0.11630 -0.11568
Se3 -0.24850 -0.04562 0.02912
Se4 0.27652 0.09372 0.07446
Se5 0.24850 0.04562 -0.02912
Se6 -0.32562 0.11630 0.11568
Se7 0.26702 -0.07455 0.02091
Se8 -0.27652 -0.09372 -0.07446
Se9 -0.04410 -0.21357 -0.15696
Se10 -0.40629 -0.09087 -0.05396
Se11 0.40629 0.09087 0.05396
Se12 0.04410 0.21357 0.15696

strain yy +1%
stress 0.8647 3.0041 0.9084 0.2320 -0.0012 0.1763
ε∞ 3.696931 4.032169 4.170238 0.022384 -0.072636 -0.029926
O1 -0.14142 0.02014 0.00564
O2 -0.04390 -0.09328 -0.03441
O3 0.04390 0.09328 0.03441
O4 0.14142 -0.02014 -0.00564
O5 -0.12019 0.13326 0.07786
O6 0.03279 -0.06783 0.07461
O7 -0.15945 -0.27207 -0.08519
O8 0.13739 -0.03983 0.07482
O9 -0.13739 0.03983 -0.07482
O10 0.15945 0.27207 0.08519
O11 -0.03279 0.06783 -0.07461
O12 0.12019 -0.13326 -0.07786
O13 -0.03702 -0.37552 0.11396
O14 0.07688 -0.18336 -0.11486
O15 -0.11773 0.26263 -0.09323
O16 0.04273 0.34891 0.18885
O17 -0.03385 0.00141 -0.08886
O18 0.03934 0.04360 0.00461
O19 -0.10802 -0.08748 0.10061
O20 -0.06394 0.04049 0.06811
O21 0.11773 -0.26263 0.09323
O22 -0.04273 -0.34891 -0.18885
O23 0.03702 0.37552 -0.11396
O24 -0.07688 0.18336 0.11486
O25 -0.01206 -0.00362 -0.00282
O26 0.02190 0.00617 0.00406
O27 -0.02190 -0.00617 -0.00406
O28 0.01206 0.00362 0.00282
O29 -0.03934 -0.04360 -0.00461
O30 0.03385 -0.00141 0.08886
O31 0.06394 -0.04049 -0.06811
O32 0.10802 0.08748 -0.10061
Mg1 0.00000 0.00000 0.00000
Mg2 0.00000 0.00000 0.00000
Mg3 0.00000 0.00000 0.00000
Mg4 0.00000 0.00000 0.00000
Cu1 -0.00888 0.03594 -0.02769
Cu2 0.00888 -0.03594 0.02769
Cu3 0.00746 -0.02917 0.00256
Cu4 -0.02735 -0.03963 -0.00177
Cu5 -0.00746 0.02917 -0.00256
Cu6 0.02735 0.03963 0.00177
Cu7 -0.00228 -0.03926 -0.00080
Cu8 0.00228 0.03926 0.00080
Se1 0.18813 0.22963 0.24048
Se2 -0.19258 -0.31278 0.21974
Se3 0.22880 -0.01548 -0.16840
Se4 -0.28829 0.03792 -0.18095
Se5 -0.22880 0.01548 0.16840
Se6 0.19258 0.31278 -0.21974
Se7 -0.18813 -0.22963 -0.24048
Se8 0.28829 -0.03792 0.18095
Se9 -0.04308 0.34211 0.00770
Se10 0.02074 0.29186 0.01825
Se11 -0.02074 -0.29186 -0.01825
Se12 0.04308 -0.34211 -0.00770

strain yy -1%
stress -0.9329 -3.2217 -0.9830 -0.2501 0.0006 -0.1901
ε∞ 3.702318 3.974324 4.156022 0.022534 -0.072467 -0.033493
O1 0.15502 -0.01846 -0.00568
O2 0.05062 0.10387 0.04144
O3 -0.05062 -0.10387 -0.04144
O4 -0.15502 0.01846 0.00568
O5 0.12909 -0.14163 -0.08206
O6 -0.03502 0.07158 -0.08593
O7 0.17759 0.29050 0.09187
O8 -0.15288 0.03811 -0.08161
O9 0.15288 -0.03811 0.08161
O10 -0.17759 -0.29050 -0.09187
O11 0.03502 -0.07158 0.08593
O12 -0.12909 0.14163 0.08206
O13 0.04436 0.41504 -0.12917
O14 -0.08499 0.19524 0.12777
O15 0.13120 -0.28779 0.10548
O16 -0.04792 -0.37701 -0.20896
O17 0.03566 0.00826 0.10142
O18 -0.04039 -0.04602 -0.00018
O19 0.11814 0.09041 -0.11001
O20 0.07179 -0.03886 -0.07390
O21 -0.13120 0.28779 -0.10548
O22 0.04792 0.37701 0.20896
O23 -0.04436 -0.41504 0.12917
O24 0.08499 -0.19524 -0.12777
O25 0.01034 0.00672 0.00201
O26 -0.02216 -0.00341 -0.00374
O27 0.02216 0.00341 0.00374
O28 -0.01034 -0.00672 -0.00201
O29 0.04039 0.04602 0.00018
O30 -0.03566 -0.00826 -0.10142
O31 -0.07179 0.03886 0.07390
O32 -0.11814 -0.09041 0.11001
Mg1 0.00000 0.00000 0.00000
Mg2 0.00000 0.00000 0.00000
Mg3 0.00000 0.00000 0.00000
Mg4 0.00000 0.00000 0.00000
Cu1 0.00881 -0.04032 0.02788
Cu2 -0.00881 0.04032 -0.02788
Cu3 -0.00875 0.02873 -0.00330
Cu4 0.02540 0.04170 0.00073
Cu5 0.00875 -0.02873 0.00330
Cu6 -0.02540 -0.04170 -0.00073
Cu7 0.00286 0.04217 0.00217
Cu8 -0.00286 -0.04217 -0.00217
Se1 -0.20403 -0.25167 -0.26504
Se2 0.20587 0.34737 -0.24270
Se3 -0.24642 0.01748 0.18459
Se4 0.31347 -0.04679 0.19936
Se5 0.24642 -0.01748 -0.18459
Se6 -0.20587 -0.34737 0.24270
Se7 0.20403 0.25167 0.26504
Se8 -0.31347 0.04679 -0.19936
Se9 0.04526 -0.35437 -0.00943
Se10 -0.02199 -0.30539 -0.02048
Se11 0.02199 0.30539 0.02048
Se12 -0.04526 0.35437 0.00943

strain zz +1%
stress 0.6273 0.9190 1.9366 0.0236 -0.0298 -0.0190
ε∞ 3.688029 3.992175 4.180851 0.020662 -0.067495 -0.032114
O1 -0.06383 0.01828 0.03926
O2 0.04430 -0.01225 0.02231
O3 -0.04430 0.01225 -0.02231
O4 0.06383 -0.01828 -0.03926
O5 -0.07607 0.06783 0.09497
O6 0.02226 -0.09773 0.17856
O7 -0.02879 -0.05279 -0.03084
O8 0.02379 -0.01146 0.03030
O9 -0.02379 0.01146 -0.03030
O10 0.02879 0.05279 0.03084
O11 -0.02226 0.09773 -0.17856
O12 0.07607 -0.06783 -0.09497
O13 -0.01678 -0.06316 0.05318
O14 0.07233 -0.12615 -0.13086
O15 -0.05084 0.06715 -0.04749
O16 0.01478 0.11044 0.10969
O17 0.04448 0.07864 -0.18915
O18 -0.09228 -0.00803 -0.06956
O19 -0.00919 0.00981 0.02659
O20 -0.06145 0.08856 0.16333
O21 0.05084 -0.06715 0.04749
O22 -0.01478 -0.11044 -0.10969
O23 0.01678 0.06316 -0.05318
O24 -0.07233 0.12615 0.13086
O25 -0.09115 0.05553 -0.06764
O26 0.11854 0.04478 -0.06423
O27 -0.11854 -0.04478 0.06423
O28 0.09115 -0.05553 0.06764
O29 0.09228 0.00803 0.06956
O30 -0.04448 -0.07864 0.18915
O31 0.06145 -0.08856 -0.16333
O32 0.00919 -0.00981 -0.02659
Mg1 0.00000 0.00000 0.00000
Mg2 0.00000 0.00000 0.00000
Mg3 0.00000 0.00000 0.00000
Mg4 0.00000 0.00000 0.00000
Cu1 -0.01173 0.02354 -0.01461
Cu2 0.01173 -0.02354 0.01461
Cu3 0.02068 -0.00608 0.01139
Cu4 -0.00956 0.01184 0.00398
Cu5 -0.02068 0.00608 -0.01139
Cu6 0.00956 -0.01184 -0.00398
Cu7 0.00233 -0.00701 0.00914
Cu8 -0.00233 0.00701 -0.00914
Se1 0.10790 0.12544 -0.08708
Se2 -0.13870 -0.01221 -0.00591
Se3 0.16342 -0.15688 0.07257
Se4 -0.12082 0.03813 0.07593
Se5 -0.16342 0.15688 -0.07257
Se6 0.13870 0.01221 0.00591
Se7 -0.10790 -0.12544 0.08708
Se8 0.12082 -0.03813 -0.07593
Se9 0.15927 0.15477 -0.02097
Se10 -0.03544 0.22269 0.01159
Se11 0.03544 -0.22269 -0.01159
Se12 -0.15927 -0.15477 0.02097

strain zz -1%
stress -0.6746 -0.9719 -2.0771 -0.0114 0.0393 0.0351
ε∞ 3.711295 4.013727 4.147304 0.024211 -0.077809 -0.031146
O1 0.06709 -0.02518 -0.04247
O2 -0.04569 0.01008 -0.02030
O3 0.04569 -0.01008 0.02030
O4 -0.06709 0.02518 0.04247
O5 0.08232 -0.07502 -0.09896
O6 -0.01854 0.11312 -0.19622
O7 0.03465 0.05761 0.03282
O8 -0.02814 0.01823 -0.03089
O9 0.02814 -0.01823 0.03089
O10 -0.03465 -0.05761 -0.03282
O11 0.01854 -0.11312 0.19622
O12 -0.08232 0.07502 0.09896
O13 0.01627 0.06941 -0.05573
O14 -0.07774 0.13796 0.13764
O15 0.05202 -0.07630 0.05141
O16 -0.01528 -0.11888 -0.11636
O17 -0.05088 -0.09169 0.20522
O18 0.10180 0.01387 0.07086
O19 0.00943 -0.00726 -0.02538
O20 0.06673 -0.10875 -0.17628
O21 -0.05202 0.07630 -0.05141
O22 0.01528 0.11888 0.11636
O23 -0.01627 -0.06941 0.05573
O24 0.07774 -0.13796 -0.13764
O25 0.10254 -0.06108 0.06889
O26 -0.13076 -0.04987 0.06779
O27 0.13076 0.04987 -0.06779
O28 -0.10254 0.06108 -0.06889
O29 -0.10180 -0.01387 -0.07086
O30 0.05088 0.09169 -0.20522
O31 -0.06673 0.10875 0.17628
O32 -0.00943 0.00726 0.02538
Mg1 0.00000 0.00000 0.00000
Mg2 0.00000 0.00000 0.00000
Mg3 0.00000 0.00000 0.00000
Mg4 0.00000 0.00000 0.00000
Cu1 0.01275 -0.02528 0.01642
Cu2 -0.01275 0.02528 -0.01642
Cu3 -0.02303 0.00503 -0.01071
Cu4 0.00545 -0.01175 -0.00492
Cu5 0.02303 -0.00503 0.01071
Cu6 -0.00545 0.01175 0.00492
Cu7 -0.00487 0.00791 -0.00612
Cu8 0.00487 -0.00791 0.00612
Se1 -0.11956 -0.13487 0.09827
Se2 0.14795 0.01030 0.01387
Se3 -0.17621 0.16956 -0.08200
Se4 0.13040 -0.04074 -0.08812
Se5 0.17621 -0.16956 0.08200
Se6 -0.14795 -0.01030 -0.01387
Se7 0.11956 0.13487 -0.09827
Se8 -0.13040 0.04074 0.08812
Se9 -0.17263 -0.16968 0.02903
Se10 0.04110 -0.24785 -0.01122
Se11 -0.04110 0.24785 0.01122
Se12 0.17263 0.16968 -0.02903

strain yz +2%
stress 0.1989 0.4097 -0.0213 1.7857 -0.1235 -0.0323
ε∞ 3.703580 4.006089 4.166223 0.047352 -0.071001 -0.032389
O1 -0.12476 0.00140 0.06122
O2 -0.02525 -0.07511 0.01897
O3 0.02525 0.07511 -0.01897
O4 0.12476 -0.00140 -0.06122
O5 -0.21060 0.18497 0.16952
O6 -0.05764 0.17499 -0.31050
O7 -0.16756 -0.18487 -0.14710
O8 -0.09824 0.15450 -0.08799
O9 0.09824 -0.15450 0.08799
O10 0.16756 0.18487 0.14710
O11 0.05764 -0.17499 0.31050
O12 0.21060 -0.18497 -0.16952
O13 0.04353 0.26634 -0.13835
O14 0.10369 -0.27466 -0.22137
O15 0.12583 -0.25200 0.12391
O16 0.04026 0.36563 0.24015
O17 -0.11195 -0.15939 0.25341
O18 -0.01487 0.00608 -0.06910
O19 0.09142 0.19308 -0.05154
O20 -0.11003 0.13662 0.26388
O21 -0.12583 0.25200 -0.12391
O22 -0.04026 -0.36563 -0.24015
O23 -0.04353 -0.26634 0.13835
O24 -0.10369 0.27466 0.22137
O25 0.02061 -0.02112 0.05426
O26 -0.01607 -0.02773 0.04824
O27 0.01607 0.02773 -0.04824
O28 -0.02061 0.02112 -0.05426
O29 0.01487 -0.00608 0.06910
O30 0.11195 0.15939 -0.25341
O31 0.11003 -0.13662 -0.26388
O32 -0.09142 -0.19308 0.05154
Mg1 0.00000 0.00000 0.00000
Mg2 0.00000 0.00000 0.00000
Mg3 0.00000 0.00000 0.00000
Mg4 0.00000 0.00000 0.00000
Cu1 -0.01811 -0.06155 0.02125
Cu2 0.01811 0.06155 -0.02125
Cu3 0.03780 0.06485 -0.02412
Cu4 -0.01258 -0.03512 -0.00814
Cu5 -0.03780 -0.06485 0.02412
Cu6 0.01258 0.03512 0.00814
Cu7 0.00446 -0.01714 -0.01345
Cu8 -0.00446 0.01714 0.01345
Se1 -0.06432 0.40382 0.22719
Se2 -0.14495 0.47235 0.03871
Se3 0.02898 -0.29570 -0.22364
Se4 -0.02023 -0.39325 -0.01687
Se5 -0.02898 0.29570 0.22364
Se6 0.14495 -0.47235 -0.03871
Se7 0.06432 -0.40382 -0.22719
Se8 0.02023 0.39325 0.01687
Se9 -0.16378 0.04044 0.36593
Se10 -0.05016 -0.01511 0.53981
Se11 0.05016 0.01511 -0.53981
Se12 0.16378 -0.04044 -0.36593

strain yz -2%
stress -0.2537 -0.5541 -0.0916 -1.7869 0.1391 0.0496
ε∞ 3.696868 4.002476 4.163543 -0.002485 -0.074068 -0.030651
O1 0.13500 -0.00543 -0.06368
O2 0.02654 0.07414 -0.01811
O3 -0.02654 -0.07414 0.01811
O4 -0.13500 0.00543 0.06368
O5 0.22887 -0.19502 -0.18095
O6 0.06003 -0.14179 0.27601
O7 0.18195 0.19731 0.15404
O8 0.08754 -0.14740 0.08164
O9 -0.08754 0.14740 -0.08164
O10 -0.18195 -0.19731 -0.15404
O11 -0.06003 0.14179 -0.27601
O12 -0.22887 0.19502 0.18095
O13 -0.03964 -0.24563 0.13044
O14 -0.12353 0.30807 0.24864
O15 -0.11385 0.23249 -0.11318
O16 -0.04777 -0.40631 -0.26619
O17 0.10402 0.14623 -0.23003
O18 0.02035 0.00045 0.06973
O19 -0.08794 -0.19567 0.04330
O20 0.12111 -0.17456 -0.28916
O21 0.11385 -0.23249 0.11318
O22 0.04777 0.40631 0.26619
O23 0.03964 0.24563 -0.13044
O24 0.12353 -0.30807 -0.24864
O25 -0.02295 0.01329 -0.04997
O26 0.01773 0.02555 -0.04498
O27 -0.01773 -0.02555 0.04498
O28 0.02295 -0.01329 0.04997
O29 -0.02035 -0.00045 -0.06973
O30 -0.10402 -0.14623 0.23003
O31 -0.12111 0.17456 0.28916
O32 0.08794 0.19567 -0.04330
Mg1 0.00000 0.00000 0.00000
Mg2 0.00000 0.00000 0.00000
Mg3 0.00000 0.00000 0.00000
Mg4 0.00000 0.00000 0.00000
Cu1 0.02004 0.05996 -0.02063
Cu2 -0.02004 -0.05996 0.02063
Cu3 -0.03975 -0.06599 0.02489
Cu4 0.01099 0.03272 0.00373
Cu5 0.03975 0.06599 -0.02489
Cu6 -0.01099 -0.03272 -0.00373
Cu7 -0.00833 0.01553 0.01571
Cu8 0.00833 -0.01553 -0.01571
Se1 0.04664 -0.44413 -0.25171
Se2 0.16432 -0.46169 -0.05619
Se3 -0.05168 0.32453 0.24495
Se4 0.04274 0.38488 0.02810
Se5 0.05168 -0.32453 -0.24495
Se6 -0.16432 0.46169 0.05619
Se7 -0.04664 0.44413 0.25171
Se8 -0.04274 -0.38488 -0.02810
Se9 0.15697 -0.06656 -0.34446
Se10 0.05996 -0.04200 -0.53821
Se11 -0.05996 0.04200 0.53821
Se12 -0.15697 0.06656 0.34446

strain xz +2%
stress 0.1110 -0.0266 -0.1128 -0.1299 1.2086 0.2275
ε∞ 3.696151 3.998527 4.154905 0.025439 -0.060041 -0.028649
O1 0.14880 -0.12709 -0.17285
O2 0.07025 -0.03155 0.09912
O3 -0.07025 0.03155 -0.09912
O4 -0.14880 0.12709 0.17285
O5 0.21924 -0.17811 -0.18076
O6 0.05150 -0.03942 0.00600
O7 -0.07398 -0.11896 -0.06360
O8 0.08644 -0.04040 0.06374
O9 -0.08644 0.04040 -0.06374
O10 0.07398 0.11896 0.06360
O11 -0.05150 0.03942 -0.00600
O12 -0.21924 0.17811 0.18076
O13 0.01931 0.02563 -0.04094
O14 -0.09705 0.11652 0.12603
O15 -0.06563 0.09761 -0.07739
O16 0.04555 0.03727 0.04105
O17 -0.10062 -0.08699 0.09286
O18 -0.18623 0.00455 -0.19017
O19 0.04626 0.04063 -0.03920
O20 0.08721 -0.11828 -0.12864
O21 0.06563 -0.09761 0.07739
O22 -0.04555 -0.03727 -0.04105
O23 -0.01931 -0.02563 0.04094
O24 0.09705 -0.11652 -0.12603
O25 -0.01992 0.01759 -0.15284
O26 -0.00607 -0.01676 0.21313
O27 0.00607 0.01676 -0.21313
O28 0.01992 -0.01759 0.15284
O29 0.18623 -0.00455 0.19017
O30 0.10062 0.08699 -0.09286
O31 -0.08721 0.11828 0.12864
O32 -0.04626 -0.04063 0.03920
Mg1 0.00000 0.00000 0.00000
Mg2 0.00000 0.00000 0.00000
Mg3 0.00000 0.00000 0.00000
Mg4 0.00000 0.00000 0.00000
Cu1 -0.05409 -0.04818 -0.00823
Cu2 0.05409 0.04818 0.00823
Cu3 0.04028 0.02863 0.05628
Cu4 -0.00902 -0.03898 -0.02863
Cu5 -0.04028 -0.02863 -0.05628
Cu6 0.00902 0.03898 0.02863
Cu7 0.01662 0.04044 0.02735
Cu8 -0.01662 -0.04044 -0.02735
Se1 0.05010 -0.08556 0.22576
Se2 0.22832 -0.17092 -0.30927
Se3 -0.11299 0.02308 0.29850
Se4 -0.15409 -0.06928 -0.20448
Se5 0.11299 -0.02308 -0.29850
Se6 -0.22832 0.17092 0.30927
Se7 -0.05010 0.08556 -0.22576
Se8 0.15409 0.06928 0.20448
Se9 0.26456 -0.15470 0.27521
Se10 0.14429 -0.05177 -0.06871
Se11 -0.14429 0.05177 0.06871
Se12 -0.26456 0.15470 -0.27521

strain xz -2%
stress -0.1940 -0.0226 0.0248 0.1324 -1.2121 -0.2070
ε∞ 3.703523 4.009200 4.175182 0.019881 -0.086079 -0.033177
O1 -0.13493 0.11557 0.16207
O2 -0.08077 0.03220 -0.09907
O3 0.08077 -0.03220 0.09907
O4 0.13493 -0.11557 -0.16207
O5 -0.19805 0.16004 0.16949
O6 -0.05063 0.04515 -0.00802
O7 0.08316 0.12724 0.06293
O8 -0.09450 0.05040 -0.06294
O9 0.09450 -0.05040 0.06294
O10 -0.08316 -0.12724 -0.06293
O11 0.05063 -0.04515 0.00802
O12 0.19805 -0.16004 -0.16949
O13 -0.01833 -0.02000 0.04018
O14 0.09111 -0.10231 -0.11658
O15 0.07021 -0.10877 0.07876
O16 -0.04655 -0.04279 -0.04465
O17 0.09261 0.07903 -0.07776
O18 0.22103 0.00740 0.22017
O19 -0.04558 -0.03638 0.04288
O20 -0.08381 0.10259 0.12203
O21 -0.07021 0.10877 -0.07876
O22 0.04655 0.04279 0.04465
O23 0.01833 0.02000 -0.04018
O24 -0.09111 0.10231 0.11658
O25 0.03073 -0.02387 0.15858
O26 -0.00671 0.01135 -0.21080
O27 0.00671 -0.01135 0.21080
O28 -0.03073 0.02387 -0.15858
O29 -0.22103 -0.00740 -0.22017
O30 -0.09261 -0.07903 0.07776
O31 0.08381 -0.10259 -0.12203
O32 0.04558 0.03638 -0.04288
Mg1 0.00000 0.00000 0.00000
Mg2 0.00000 0.00000 0.00000
Mg3 0.00000 0.00000 0.00000
Mg4 0.00000 0.00000 0.00000
Cu1 0.05378 0.04657 0.01465
Cu2 -0.05378 -0.04657 -0.01465
Cu3 -0.04300 -0.02846 -0.05909
Cu4 0.00397 0.04015 0.03029
Cu5 0.04300 0.02846 0.05909
Cu6 -0.00397 -0.04015 -0.03029
Cu7 -0.02074 -0.03917 -0.02575
Cu8 0.02074 0.03917 0.02575
Se1 -0.06609 0.08370 -0.21812
Se2 -0.19854 0.15516 0.30603
Se3 0.09491 -0.00969 -0.30333
Se4 0.17416 0.06913 0.20086
Se5 -0.09491 0.00969 0.30333
Se6 0.19854 -0.15516 -0.30603
Se7 0.06609 -0.08370 0.21812
Se8 -0.17416 -0.06913 -0.20086
Se9 -0.28812 0.13160 -0.29539
Se10 -0.14971 0.03999 0.05899
Se11 0.14971 -0.03999 -0.05899
Se12 0.28812 -0.13160 0.29539

strain xy +2%
stress -0.0065 0.3079 -0.0835 -0.0445 0.2213 1.6711
ε∞ 3.703863 4.000986 4.149730 0.022157 -0.075423 -0.017064
O1 0.27202 -0.31209 -0.14433
O2 -0.06910 -0.06662 -0.02444
O3 0.06910 0.06662 0.02444
O4 -0.27202 0.31209 0.14433
O5 0.24798 -0.27736 -0.21422
O6 0.01457 0.10104 -0.02959
O7 -0.25478 -0.30361 -0.14829
O8 -0.19033 0.25659 -0.09611
O9 0.19033 -0.25659 0.09611
O10 0.25478 0.30361 0.14829
O11 -0.01457 -0.10104 0.02959
O12 -0.24798 0.27736 0.21422
O13 -0.02862 -0.15088 0.05291
O14 -0.07687 0.20733 0.15260
O15 0.11303 -0.30666 0.13952
O16 0.02695 0.11325 0.05385
O17 0.03335 -0.04699 -0.08899
O18 0.01114 0.05394 0.00205
O19 -0.18519 -0.18743 0.08359
O20 0.10239 -0.16966 -0.10748
O21 -0.11303 0.30666 -0.13952
O22 -0.02695 -0.11325 -0.05385
O23 0.02862 0.15088 -0.05291
O24 0.07687 -0.20733 -0.15260
O25 0.08461 -0.07372 0.00376
O26 0.07822 0.07889 0.00020
O27 -0.07822 -0.07889 -0.00020
O28 -0.08461 0.07372 -0.00376
O29 -0.01114 -0.05394 -0.00205
O30 -0.03335 0.04699 0.08899
O31 -0.10239 0.16966 0.10748
O32 0.18519 0.18743 -0.08359
Mg1 0.00000 0.00000 0.00000
Mg2 0.00000 0.00000 0.00000
Mg3 0.00000 0.00000 0.00000
Mg4 0.00000 0.00000 0.00000
Cu1 -0.02321 -0.03139 -0.02164
Cu2 0.02321 0.03139 0.02164
Cu3 0.02185 -0.01468 0.01038
Cu4 -0.00583 -0.00107 -0.00634
Cu5 -0.02185 0.01468 -0.01038
Cu6 0.00583 0.00107 0.00634
Cu7 0.00617 -0.07832 0.00700
Cu8 -0.00617 0.07832 -0.00700
Se1 -0.13644 0.43006 -0.11371
Se2 0.16067 -0.46330 -0.20749
Se3 0.03054 0.53863 0.02594
Se4 -0.08303 -0.66633 -0.06863
Se5 -0.03054 -0.53863 -0.02594
Se6 -0.16067 0.46330 0.20749
Se7 0.13644 -0.43006 0.11371
Se8 0.08303 0.66633 0.06863
Se9 0.42679 -0.09299 -0.16224
Se10 0.15936 0.05541 -0.07109
Se11 -0.15936 -0.05541 0.07109
Se12 -0.42679 0.09299 0.16224

strain xy -2%
stress -0.0939 -0.4242 0.0242 0.0372 -0.2132 -1.6590
ε∞ 3.696888 4.006850 4.177558 0.023041 -0.069009 -0.046187
O1 -0.24022 0.28814 0.12963
O2 0.06912 0.07229 0.03075
O3 -0.06912 -0.07229 -0.03075
O4 0.24022 -0.28814 -0.12963
O5 -0.22271 0.25472 0.19208
O6 -0.02302 -0.11289 0.02169
O7 0.28451 0.34307 0.16702
O8 0.16237 -0.22502 0.08081
O9 -0.16237 0.22502 -0.08081
O10 -0.28451 -0.34307 -0.16702
O11 0.02302 0.11289 -0.02169
O12 0.22271 -0.25472 -0.19208
O13 0.03178 0.15462 -0.05263
O14 0.06804 -0.19776 -0.14068
O15 -0.09977 0.28692 -0.12887
O16 -0.02936 -0.11883 -0.05662
O17 -0.03432 0.04931 0.09898
O18 -0.01837 -0.06544 0.00222
O19 0.20837 0.22184 -0.09307
O20 -0.09833 0.16061 0.09873
O21 0.09977 -0.28692 0.12887
O22 0.02936 0.11883 0.05662
O23 -0.03178 -0.15462 0.05263
O24 -0.06804 0.19776 0.14068
O25 -0.08205 0.07247 -0.00394
O26 -0.07606 -0.07693 -0.00077
O27 0.07606 0.07693 0.00077
O28 0.08205 -0.07247 0.00394
O29 0.01837 0.06544 -0.00222
O30 0.03432 -0.04931 -0.09898
O31 0.09833 -0.16061 -0.09873
O32 -0.20837 -0.22184 0.09307
Mg1 0.00000 0.00000 0.00000
Mg2 0.00000 0.00000 0.00000
Mg3 0.00000 0.00000 0.00000
Mg4 0.00000 0.00000 0.00000
Cu1 0.03177 0.03065 0.02405
Cu2 -0.03177 -0.03065 -0.02405
Cu3 -0.02499 0.01175 -0.01095
Cu4 0.00376 0.00821 0.00871
Cu5 0.02499 -0.01175 0.01095
Cu6 -0.00376 -0.00821 -0.00871
Cu7 -0.01118 0.08434 -0.00484
Cu8 0.01118 -0.08434 0.00484
Se1 0.10912 -0.40887 0.09621
Se2 -0.13524 0.44525 0.18341
Se3 -0.06327 -0.55544 -0.00269
Se4 0.12425 0.68363 0.09916
Se5 0.06327 0.55544 0.00269
Se6 0.13524 -0.44525 -0.18341
Se7 -0.10912 0.40887 -0.09621
Se8 -0.12425 -0.68363 -0.09916
Se9 -0.40059 0.05843 0.15060
Se10 -0.16014 -0.06716 0.06391
Se11 0.16014 0.06716 -0.06391
Se12 0.40059 -0.05843 -0.15060
```

For the strain xx, ε∞ xx has the slope (3.697163 − 3.702097)/0.02 = -0.2467. The slope of the inverse is −ε∞⁻¹ (slope) ε∞⁻¹. Here and for the indices, ε∞ is the unstrained one of the permittivity's run, from a mesh of 3×2×2, whose xx, yy, zz, yz, xz and xy are 3.7042, 4.0160, 4.1676, 0.0214, -0.0727, -0.0336. With the light's pairs xx, yy, zz, yz, xz and xy as rows and the strains as columns, and averaged over the symmetry, p with the atoms held is:

```
 0.019   0.019   0.084  -0.012   0.012  -0.013
 0.035  -0.180   0.067  -0.005   0.017   0.008
 0.037  -0.041  -0.098  -0.003   0.028   0.040
-0.006   0.001   0.011  -0.074  -0.009   0.000
 0.007   0.000  -0.034  -0.006  -0.041   0.011
 0.016  -0.013   0.005   0.001  -0.007  -0.049
```

The strain's forces shift the atoms by the inverse of the force constants times those forces, and the Raman tensors turn the shifts into a further change of ε∞, 4π/V times their product. That adds:

```
 0.265   0.245   0.150   0.006   0.011  -0.006
 0.233   0.381   0.203   0.003  -0.010  -0.009
 0.159   0.224   0.411  -0.009  -0.061  -0.071
 0.011   0.029  -0.014   0.052  -0.002   0.008
 0.014   0.010   0.005  -0.005   0.056  -0.008
 0.010   0.008   0.025   0.003  -0.003   0.037
```

So the whole tensor is:

```
 0.283   0.265   0.234  -0.006   0.023  -0.019
 0.268   0.201   0.269  -0.002   0.007  -0.001
 0.196   0.183   0.313  -0.012  -0.033  -0.031
 0.006   0.030  -0.004  -0.023  -0.011   0.008
 0.021   0.011  -0.029  -0.011   0.015   0.003
 0.025  -0.006   0.030   0.005  -0.010  -0.012
```

The strain yy was repeated from a mesh of 4×3×3, which returned these values of ε∞ for its two senses:

```
3.701708 4.045857 4.175254 0.021397 -0.072769 -0.031642
3.706948 3.987321 4.160688 0.021647 -0.072613 -0.035200
```

Its largest entry is p₃₃ = 0.313. The tests of the frequencies move the ions' part by up to 0.0029, and the Raman tensors' error by up to 0.0006. That repeat moves its column by up to 0.0021. In quadrature, and rounded up, that is ±0.004. The cutoff and the size of the strains weren't tested.

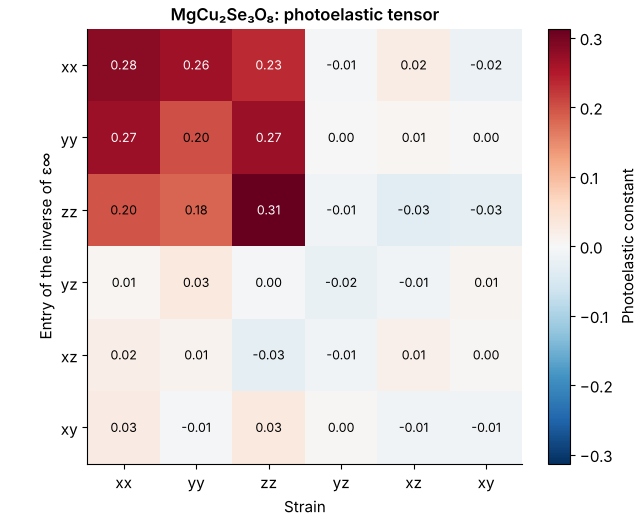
The photoelastic constants of polymorph S2 of MgCu2Se3O8, with the atoms free: the change of each entry of the inverse of ε∞ for each strain.

The same stresses and forces give the elastic constants in GPa, with the atoms free:

```
 55.2   28.2   22.0    1.9    3.1    4.7
 28.2  111.7   42.6    8.5    2.5    0.4
 22.0   42.6  109.5    1.4    1.1    0.5
  1.9    8.5    1.4   37.6   -0.4    1.2
  3.1    2.5    1.1   -0.4   24.1    3.1
  4.7    0.4    0.5    1.2    3.1   24.0
```

Their inverse gives the strains for a pressure of 1 GPa as -1.4762, -0.3562, -0.4834, 0.1680, 0.2208, 0.2641%. Through p, ε∞ then changes by 0.08579, 0.09616 and 0.09083 along x, y and z, and over 2n that is 0.02229, 0.02399 and 0.02225 in the index for each GPa.

Sound bends light in proportion to n⁶p²/ρv³. The density ρ is 4542 kg/m³, and the speed v of a compression along each axis, taken as √(C/ρ) with that axis's own constant, is 3488, 4959 and 4911 m/s. With the light's polarisation as rows and the sound's direction as columns, the figures in 10⁻¹⁵ s³/kg are:

```
21.19   6.44   5.16
24.19   4.72   8.74
14.42   4.38  13.19
```

That leaves out the coupling to shear waves along an axis of low symmetry.

The error bars are numerical, and rounded up. They leave out the functional's own error, which is usually the larger, and all effects of temperature.

These are this log's own runs. The modes and the unstrained crystal's tensors are from those of the earlier logs, whose wall times name their builds.

```
Our DFT code, r²SCAN+rVV10, the stress and forces of a strained cell: 56 atoms (P-1 at rest), 4×3×3 k-points, 500 eV, 9 s (median of 12 runs) on one NVIDIA H100 GPU
Our DFT code, r²SCAN, ε∞ of a strained cell: 56 atoms (P-1 at rest), 3×2×2 k-points, 500 eV, 129 s (median of 12 runs) on one NVIDIA H100 GPU; the unmoved cell's ε∞ took 6 s, but in a newer build
Our DFT code, r²SCAN, ε∞ of a strained cell, from a finer mesh: 56 atoms (P-1 at rest), 4×3×3 k-points, 500 eV, 5.4 min (median of 2 runs) on one NVIDIA H100 GPU
```
